# Inelastic neutron scattering: La4Pr3Mo4O24, polymorph S60

The nominal charges in La4Pr3Mo4O24 are La +3, Pr +4, Mo +6 and O -2.

The phonons here are calculated in the learned interatomic potential that was used for the structure search.

A neutron that creates a phonon loses that phonon's energy, so the scattering at each momentum transfer Q maps the spectrum. For one mode of angular frequency ω and eigenvector e, the strength is |Σ b·exp(−Q·U·Q/2)·(Q·e)/√m|²·(n + 1)·ħ/(2ω). Σ runs over the primitive cell's N atoms, b is the natural element's coherent scattering length in pymatgen's table, U the atom's mean square displacement, m its mass and n the mode's occupation. The dynamical matrix is taken at Q with the atoms' positions in its phases, so e already holds the phase factor through which the atoms interfere. S(Q, E) is the sum of the strengths in an energy bin, averaged over the directions of Q, and divided by N and by the bin's width. Modes under 0.1 THz are left out.

## Polymorph S60

The phonons are the learned potential's, from a supercell of 3080 atoms. In each of 40 shells of Q, 0.25 1/Å thick, 100 vectors were drawn at random. The table gives S(Q, E) in thousandths of fm² per meV and atom, averaged over ranges of Q in 1/Å. Empty rows are skipped. Below the optical modes the scattering comes from few of the vectors, and is the least sure. Warming fills the low modes, but its thermal factor also weakens every one-phonon line, so the warm spectrum can lie under the cold one at high energies.

| Energy (meV) | 20 K, Q 0 to 2 | 20 K, Q 2 to 4 | 20 K, Q 4 to 6 | 20 K, Q 6 to 8 | 20 K, Q 8 to 10 | 300 K, Q 2 to 10 |
| --- | --- | --- | --- | --- | --- | --- |
| 0.0 to 2.6 | 0.1 | 2.5 | 3.4 | 13.7 | 20.7 | 72.6 |
| 2.6 to 5.3 | 1.0 | 11.4 | 33.1 | 60.2 | 85.2 | 200.4 |
| 5.3 to 7.9 | 1.8 | 24.6 | 63.3 | 97.7 | 159.6 | 257.4 |
| 7.9 to 10.5 | 2.3 | 28.4 | 71.8 | 127.2 | 186.2 | 233.9 |
| 10.5 to 13.2 | 2.2 | 24.6 | 61.7 | 111.5 | 166.3 | 169.4 |
| 13.2 to 15.8 | 2.0 | 19.9 | 55.1 | 93.2 | 146.2 | 123.3 |
| 15.8 to 18.4 | 2.5 | 22.1 | 61.3 | 108.4 | 153.1 | 119.1 |
| 18.4 to 21.1 | 1.9 | 18.4 | 49.8 | 85.7 | 126.1 | 86.6 |
| 21.1 to 23.7 | 1.5 | 14.6 | 41.3 | 69.2 | 103.3 | 65.6 |
| 23.7 to 26.3 | 1.5 | 16.4 | 43.1 | 75.2 | 112.4 | 66.4 |
| 26.3 to 29.0 | 1.6 | 16.2 | 42.9 | 75.6 | 105.9 | 61.8 |
| 29.0 to 31.6 | 1.0 | 10.5 | 26.5 | 46.9 | 68.4 | 37.3 |
| 31.6 to 34.2 | 1.1 | 10.3 | 26.9 | 48.5 | 71.1 | 37.9 |
| 34.2 to 36.9 | 1.8 | 16.1 | 41.9 | 73.0 | 105.1 | 54.4 |
| 36.9 to 39.5 | 1.6 | 12.3 | 33.3 | 57.6 | 84.7 | 41.6 |
| 39.5 to 42.1 | 1.6 | 11.8 | 28.8 | 50.9 | 76.1 | 36.5 |
| 42.1 to 44.8 | 1.6 | 10.9 | 26.1 | 49.1 | 70.8 | 33.5 |
| 44.8 to 47.4 | 1.5 | 9.4 | 24.7 | 44.5 | 62.4 | 29.8 |
| 47.4 to 50.0 | 1.5 | 9.7 | 24.8 | 44.5 | 64.5 | 29.7 |
| 50.0 to 52.7 | 1.3 | 7.2 | 17.4 | 31.8 | 46.4 | 21.2 |
| 52.7 to 55.3 | 1.9 | 9.4 | 23.9 | 44.1 | 67.5 | 29.9 |
| 55.3 to 58.0 | 1.3 | 6.3 | 16.5 | 28.8 | 41.9 | 19.5 |
| 58.0 to 60.6 | 1.0 | 5.2 | 13.7 | 25.2 | 34.7 | 16.3 |
| 60.6 to 63.2 | 1.0 | 4.7 | 11.9 | 21.8 | 32.4 | 14.5 |
| 63.2 to 65.9 | 0.8 | 3.4 | 9.0 | 17.1 | 24.1 | 10.9 |
| 65.9 to 68.5 | 0.7 | 3.0 | 8.8 | 14.7 | 23.5 | 9.9 |
| 68.5 to 71.1 | 0.6 | 2.8 | 7.4 | 13.6 | 20.8 | 8.8 |
| 71.1 to 73.8 | 0.1 | 0.5 | 1.7 | 2.5 | 5.0 | 1.9 |
| 73.8 to 76.4 | 0.1 | 0.5 | 1.6 | 2.5 | 3.8 | 1.6 |
| 76.4 to 79.0 | 0.2 | 0.7 | 1.9 | 3.5 | 5.4 | 2.3 |
| 79.0 to 81.7 | 0.1 | 0.8 | 1.9 | 3.3 | 5.2 | 2.1 |
| 81.7 to 84.3 | 0.1 | 0.7 | 2.1 | 3.2 | 4.9 | 2.1 |
| 84.3 to 86.9 | 0.2 | 1.6 | 4.1 | 7.1 | 10.0 | 4.3 |
| 86.9 to 89.6 | 0.2 | 1.6 | 3.9 | 6.9 | 10.8 | 4.4 |
| 89.6 to 92.2 | 0.1 | 0.6 | 1.6 | 2.4 | 4.5 | 1.6 |
| 92.2 to 94.8 | 0.1 | 0.7 | 1.9 | 3.9 | 5.0 | 2.1 |
| 94.8 to 97.5 | 0.2 | 1.4 | 3.5 | 6.5 | 10.4 | 4.0 |
| 97.5 to 100.1 | 0.2 | 1.3 | 3.6 | 6.6 | 9.2 | 3.8 |
| 100.1 to 102.7 | 0.4 | 2.4 | 5.9 | 10.9 | 16.0 | 6.3 |
| 102.7 to 105.4 | 0.6 | 3.6 | 6.3 | 14.7 | 19.4 | 7.5 |
| 105.4 to 108.0 | 0.3 | 1.8 | 4.4 | 7.8 | 12.6 | 4.7 |
| 108.0 to 110.6 | 0.1 | 0.9 | 2.0 | 3.7 | 5.3 | 2.1 |
| 110.6 to 113.3 | 0.2 | 1.1 | 2.3 | 4.2 | 6.3 | 2.5 |
| 113.3 to 115.9 | 0.4 | 1.8 | 4.6 | 8.3 | 12.8 | 4.9 |
| 115.9 to 118.5 | 0.1 | 0.4 | 0.9 | 1.5 | 2.9 | 1.0 |

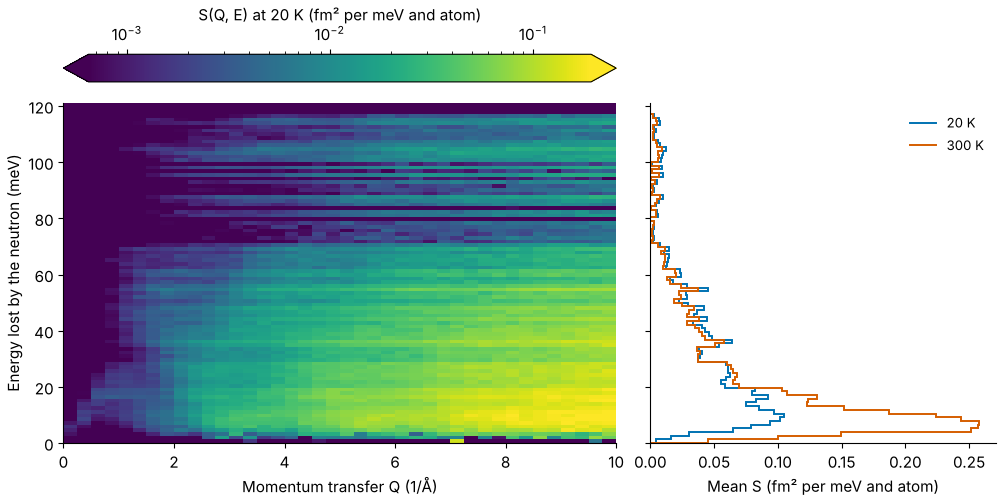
The coherent one-phonon scattering by a powder of S60 at 20 K (left, on a logarithmic scale), and its mean over Q from 2 to 10 1/Å at two temperatures (right). The speckle comes from sampling 100 vectors in each shell of Q.

These are the peaks of the mean spectrum at 20 K. A peak is a bin, 1.32 meV wide, that stands over three combined standard errors above the dip between it and any higher one. The search starts after the first bin that lies wholly above 0.1 THz, and at most the ten highest are listed.

| Energy (meV) | THz | S (fm² per meV and atom) | Standard error of S over ten batches of directions |
| --- | --- | --- | --- |
| 9.9 | 2.39 | 0.1048 | ±0.0017 |
| 16.5 | 3.98 | 0.0924 | ±0.0005 |
| 24.4 | 5.89 | 0.0628 | ±0.0007 |
| 36.2 | 8.76 | 0.0641 | ±0.0009 |
| 44.1 | 10.67 | 0.0446 | ±0.0006 |
| 48.1 | 11.62 | 0.0420 | ±0.0008 |
| 54.7 | 13.22 | 0.0449 | ±0.0007 |
| 59.9 | 14.49 | 0.0240 | ±0.0005 |
| 66.5 | 16.08 | 0.0144 | ±0.0003 |
| 69.1 | 16.72 | 0.0148 | ±0.0004 |

## Limits

The bars cover the sampling alone. Incoherent scattering, absorption, scattering by several phonons and the modes' widths are left out, as is which Q and E an instrument can reach. No separate long-range electric term is added to the phonons, so the splitting of longitudinal from transverse optical modes is missing at Γ and rough near it. The potential has no spins, and magnetic scattering is left out.
